# Isotope shifts of the vibrations: Sr3Sn2Mo7O28, polymorph F1

The nominal charges in Sr3Sn2Mo7O28 are Sr +2, Sn +4, Mo +6 and O -2.

## Ordering F1-1 (P1)

It stands for 83% of the polymorph at 300 K. Its modes are its own, so what follows isn't averaged with other orderings.

The modes are from r²SCAN+rVV10, in our DFT code.

Changing an isotope changes the masses and leaves the force constants alone, so the shifts show which atoms each line belongs to. The dynamical matrix was built again from the force constants that were calculated for the vibrations at Γ, with each of the elements below in turn given another mass, and modes were paired by the overlap of their eigenvectors. A star marks a pair whose squared overlap is under 0.7, where the new mass mixes neighbouring modes and the shift means little. The masses are physical constants.

| Element | Usual mass (amu) | Substituted mass (amu) |
| --- | --- | --- |
| O | 15.999 | 17.999 |
| Sr | 87.620 | 85.909 |
| Mo | 95.950 | 99.907 |
| Sn | 118.710 | 123.905 |

| cm⁻¹ | Symmetry | O's share (%), and shift with ¹⁸O (cm⁻¹) | Sr's share (%), and shift with ⁸⁶Sr (cm⁻¹) | Mo's share (%), and shift with ¹⁰⁰Mo (cm⁻¹) | Sn's share (%), and shift with ¹²⁴Sn (cm⁻¹) |
| --- | --- | --- | --- | --- | --- |
| 58.0 | A | 20, -0.72 | 51, 0.29 | 25, -0.30 | 4, -0.05 |
| 66.5 | A | 22, -0.94 | 39, 0.25 | 32, -0.44 | 7, -0.10 |
| 74.2 | A | 30, -1.35 | 39, 0.28 | 28, -0.43 | 3, -0.05 |
| 77.9 | A | 24, -1.15 | 26, 0.20 | 38, -0.60 | 13, -0.21 |
| 87.3 | A | 24, -1.31 | 38, 0.32 | 24, -0.43 | 15, -0.30 |
| 88.8 | A | 18, -0.97 | 35, 0.31 | 34, -0.62 | 13, -0.25 |
| 94.1 | A | 19, -1.11 | 34, 0.31 | 32, -0.63 | 15, -0.30 |
| 97.4 | A | 21, -1.31 | 30, 0.28 | 39, -0.77 | 10, -0.21 |
| 100.7 | A | 19, -1.26 | 28, 0.27 | 37, -0.75 | 16, -0.36 |
| 105.3 | A | 32, -2.05 | 36, 0.37 | 26, -0.56 | 7, -0.15 |
| 110.7 | A | 31, -2.15 | 20, 0.21 | 34, -0.76 | 16, -0.38 |
| 113.5 | A | 35, -2.41 | 33, 0.37 | 22, -0.50 | 11, -0.26 |
| 122.2 | A | 31, -2.30 | 11, 0.14 | 49, -1.22 | 9, -0.25 |
| 127.0 | A | 46, -3.57 | 23, 0.28 | 22, -0.61 | 8, -0.22 |
| 129.9 | A | 37, -3.16* | 14, 0.19 | 33, -0.91 | 16, -0.46 |
| 130.5 | A | 45, -3.01* | 22, 0.29 | 30, -0.74 | 3, -0.08 |
| 133.1 | A | 31, -2.50 | 27, 0.36 | 25, -0.66 | 16, -0.46 |
| 142.6 | A | 46, -4.02 | 10, 0.13 | 36, -1.06 | 8, -0.25 |
| 150.0 | A | 39, -3.70 | 14, 0.20 | 40, -1.27 | 7, -0.25 |
| 151.4 | A | 34, -3.01 | 22, 0.32 | 32, -0.96 | 12, -0.41 |
| 153.2 | A | 60, -5.55 | 12, 0.18 | 22, -0.67 | 7, -0.21 |
| 158.1 | A | 48, -4.52 | 12, 0.19 | 34, -1.09 | 7, -0.23 |
| 164.3 | A | 40, -3.80 | 24, 0.40 | 29, -0.94 | 8, -0.30 |
| 167.7 | A | 41, -4.26 | 29, 0.46 | 21, -0.73 | 8, -0.35 |
| 168.2 | A | 40, -4.09 | 30, 0.52 | 27, -0.90 | 4, -0.12 |
| 170.9 | A | 40, -4.21 | 23, 0.40 | 24, -0.84 | 12, -0.42 |
| 178.1 | A | 28, -2.85* | 24, 0.41 | 26, -0.96 | 22, -0.86 |
| 179.9 | A | 64, -7.09 | 6, 0.10 | 17, -0.59 | 13, -0.46 |
| 180.9 | A | 50, -4.97* | 10, 0.19 | 35, -1.26 | 5, -0.19 |
| 186.2 | A | 58, -6.50 | 10, 0.19 | 27, -1.04 | 4, -0.14 |
| 196.8 | A | 51, -5.85 | 14, 0.27 | 29, -1.14 | 7, -0.29 |
| 200.4 | A | 66, -7.92 | 8, 0.16 | 16, -0.68 | 10, -0.46 |
| 203.5 | A | 59, -7.01 | 12, 0.23 | 20, -0.81 | 9, -0.37 |
| 206.1 | A | 58, -6.50 | 10, 0.21 | 26, -1.06 | 6, -0.26 |
| 214.1 | A | 65, -8.45 | 7, 0.15 | 20, -0.90 | 7, -0.32 |
| 218.7 | A | 77, -9.29 | 6, 0.12 | 17, -0.72 | 1, -0.04 |
| 220.6 | A | 65, -8.42 | 8, 0.17 | 21, -0.96 | 6, -0.31 |
| 225.8 | A | 80, -10.27 | 2, 0.03 | 11, -0.52 | 7, -0.33 |
| 228.8 | A | 74, -9.92 | 5, 0.12 | 15, -0.70 | 6, -0.28 |
| 235.1 | A | 51, -7.79 | 6, 0.14 | 29, -1.36 | 15, -0.75 |
| 239.0 | A | 60, -9.50* | 3, 0.06 | 31, -1.57 | 6, -0.30 |
| 240.6 | A | 66, -8.22* | 3, 0.08 | 19, -0.94 | 11, -0.57 |
| 242.9 | A | 60, -8.25 | 3, 0.08 | 27, -1.35 | 10, -0.50 |
| 244.8 | A | 71, -9.78 | 2, 0.06 | 21, -0.97 | 6, -0.28 |
| 250.0 | A | 58, -8.17 | 2, 0.05 | 19, -0.93 | 22, -1.12 |
| 260.0 | A | 64, -9.58 | 5, 0.12 | 22, -1.11 | 9, -0.51 |
| 261.8 | A | 66, -10.48 | 3, 0.07 | 20, -1.08 | 11, -0.62 |
| 264.9 | A | 71, -10.23 | 2, 0.05 | 16, -0.87 | 11, -0.56 |
| 276.3 | A | 75, -11.33 | 1, 0.04 | 18, -1.03 | 5, -0.32 |
| 276.9 | A | 85, -14.43* | 1, 0.04 | 12, -0.70 | 2, -0.09 |
| 278.3 | A | 84, -12.99 | 0, 0.01 | 10, -0.46 | 6, -0.36 |
| 286.2 | A | 79, -12.65 | 1, 0.02 | 13, -0.75 | 7, -0.42 |
| 291.4 | A | 83, -13.74 | 1, 0.04 | 12, -0.68 | 4, -0.22 |
| 298.1 | A | 85, -14.25 | 1, 0.03 | 11, -0.63 | 4, -0.22 |
| 304.0 | A | 85, -14.77 | 1, 0.02 | 12, -0.72 | 3, -0.21 |
| 304.9 | A | 79, -13.63 | 1, 0.03 | 17, -1.01 | 2, -0.14 |
| 310.6 | A | 73, -13.38* | 0, 0.01 | 21, -1.28 | 5, -0.34 |
| 314.2 | A | 90, -15.62* | 1, 0.04 | 8, -0.52 | 0, -0.01 |
| 315.4 | A | 90, -16.08 | 1, 0.04 | 8, -0.50 | 1, -0.04 |
| 325.5 | A | 84, -15.84 | 0, 0.01 | 14, -0.92 | 2, -0.10 |
| 327.3 | A | 87, -16.11 | 1, 0.03 | 11, -0.73 | 1, -0.05 |
| 334.7 | A | 92, -17.71 | 0, 0.02 | 6, -0.43 | 1, -0.06 |
| 336.0 | A | 89, -16.93 | 1, 0.02 | 9, -0.57 | 2, -0.11 |
| 343.7 | A | 90, -17.49 | 1, 0.03 | 8, -0.55 | 2, -0.11 |
| 345.4 | A | 88, -17.35 | 1, 0.02 | 10, -0.66 | 1, -0.09 |
| 352.9 | A | 86, -17.25 | 1, 0.04 | 10, -0.71 | 3, -0.18 |
| 363.8 | A | 89, -18.64 | 0, 0.01 | 10, -0.69 | 1, -0.06 |
| 367.7 | A | 91, -19.06 | 1, 0.03 | 8, -0.58 | 1, -0.05 |
| 372.0 | A | 87, -18.51 | 1, 0.03 | 12, -0.88 | 0, -0.03 |
| 377.9 | A | 91, -19.84 | 1, 0.04 | 7, -0.54 | 1, -0.10 |
| 379.8 | A | 87, -18.76 | 0, 0.02 | 10, -0.76 | 2, -0.16 |
| 386.0 | A | 88, -19.32 | 0, 0.01 | 11, -0.85 | 1, -0.04 |
| 388.1 | A | 90, -19.84 | 0, 0.01 | 9, -0.66 | 1, -0.11 |
| 392.5 | A | 90, -19.78 | 0, 0.01 | 8, -0.63 | 2, -0.15 |
| 402.1 | A | 91, -20.94 | 0, 0.01 | 7, -0.58 | 1, -0.09 |
| 407.1 | A | 91, -21.10 | 0, 0.01 | 9, -0.69 | 0, -0.04 |
| 416.0 | A | 86, -20.52 | 0, 0.01 | 10, -0.84 | 4, -0.30 |
| 422.0 | A | 91, -21.87 | 0, 0.01 | 7, -0.61 | 2, -0.18 |
| 426.2 | A | 77, -18.68 | 0, 0.01 | 17, -1.45 | 6, -0.56 |
| 434.2 | A | 84, -20.57 | 0, 0.00 | 13, -1.07 | 3, -0.31 |
| 438.3 | A | 83, -20.24 | 0, 0.01 | 14, -1.16 | 4, -0.32 |
| 453.0 | A | 96, -24.77 | 0, 0.01 | 4, -0.33 | 0, -0.02 |
| 464.5 | A | 90, -23.74 | 0, 0.00 | 8, -0.75 | 2, -0.18 |
| 470.1 | A | 93, -24.96 | 0, 0.00 | 4, -0.35 | 3, -0.27 |
| 474.0 | A | 97, -26.22 | 0, 0.00 | 2, -0.23 | 1, -0.05 |
| 486.9 | A | 91, -25.30 | 0, 0.00 | 5, -0.64* | 3, -0.37 |
| 487.7 | A | 87, -24.03 | 0, 0.00 | 12, -0.96* | 1, -0.11 |
| 507.3 | A | 95, -27.36 | 0, 0.00 | 3, -0.33 | 2, -0.20 |
| 511.0 | A | 94, -27.23 | 0, 0.00 | 4, -0.44 | 2, -0.19 |
| 534.7 | A | 93, -28.45 | 0, 0.01 | 5, -0.53 | 1, -0.15 |
| 573.6 | A | 92, -30.10 | 0, 0.00 | 7, -0.82 | 0, -0.06 |
| 614.2 | A | 96, -33.59 | 0, 0.00 | 3, -0.33 | 2, -0.21 |
| 639.4 | A | 93, -33.82 | 0, 0.00 | 7, -0.91 | 0, -0.03 |
| 649.8 | A | 91, -33.75 | 0, 0.00 | 8, -1.01 | 1, -0.15 |
| 674.4 | A | 90, -34.69 | 0, 0.00 | 9, -1.22 | 0, -0.06 |
| 690.2 | A | 89, -34.76 | 0, 0.00 | 11, -1.50 | 0, -0.03 |
| 715.5 | A | 88, -35.87 | 0, 0.00 | 12, -1.70 | 0, -0.01 |
| 734.8 | A | 87, -36.51 | 0, 0.00 | 13, -1.88 | 0, -0.02 |
| 748.2 | A | 88, -37.19 | 0, 0.00 | 12, -1.83 | 0, 0.00 |
| 760.9 | A | 88, -37.93 | 0, 0.00 | 12, -1.86 | 0, -0.01 |
| 767.4 | A | 85, -37.13 | 0, 0.00 | 15, -2.23 | 0, -0.02 |
| 800.3 | A | 88, -40.23 | 0, 0.00 | 12, -1.87 | 0, -0.01 |
| 814.2 | A | 87, -40.36 | 0, 0.01 | 13, -2.05 | 0, -0.02 |
| 833.5 | A | 86, -41.05 | 0, 0.00 | 14, -2.25 | 0, 0.00 |
| 841.1 | A | 87, -42.04 | 0, 0.00 | 13, -2.24 | 0, 0.00 |
| 846.7 | A | 85, -40.71 | 0, 0.00 | 15, -2.48 | 0, -0.01 |
| 854.4 | A | 84, -40.83 | 0, 0.00 | 16, -2.70 | 0, 0.00 |
| 882.1 | A | 93, -46.78 | 0, 0.00 | 7, -1.21 | 0, -0.01 |
| 885.9 | A | 88, -44.45 | 0, 0.00 | 12, -2.07 | 0, -0.01 |
| 898.0 | A | 83, -42.45 | 0, 0.00 | 17, -2.96 | 0, 0.00 |
| 912.2 | A | 85, -44.18 | 0, 0.00 | 15, -2.71 | 0, -0.01 |
| 925.0 | A | 92, -48.96 | 0, 0.00 | 8, -1.44 | 0, -0.01 |
| 926.6 | A | 93, -48.38 | 0, 0.00 | 7, -1.28 | 0, -0.01 |
| 942.9 | A | 94, -50.40 | 0, 0.00 | 6, -1.13 | 0, -0.01 |
| 953.2 | A | 92, -49.79 | 0, 0.00 | 8, -1.51 | 0, -0.01 |
| 966.0 | A | 91, -49.83 | 0, 0.00 | 9, -1.74 | 0, -0.01 |
| 989.5 | A | 93, -52.60 | 0, 0.00 | 6, -1.23 | 0, -0.02 |

For a small change of mass, or a mode that the element dominates, and unless the mode mixes with a near one of its own symmetry, a shift is close to ω[√(1 − s(1 − m/m′)) − 1], where m and m′ are the two masses and s is the element's share of the kinetic energy. That is exact for a diatomic molecule, and for any mode to first order in the change of mass. For the mode at 990 cm⁻¹ (A) with ¹⁸O that is 989.5 × [√(1 − 0.935 × 0.1111) − 1] = -52.81 cm⁻¹, against -52.60 from the whole matrix. The shifts are harmonic, and leave out the change of volume and the disorder of a mixture of isotopes.

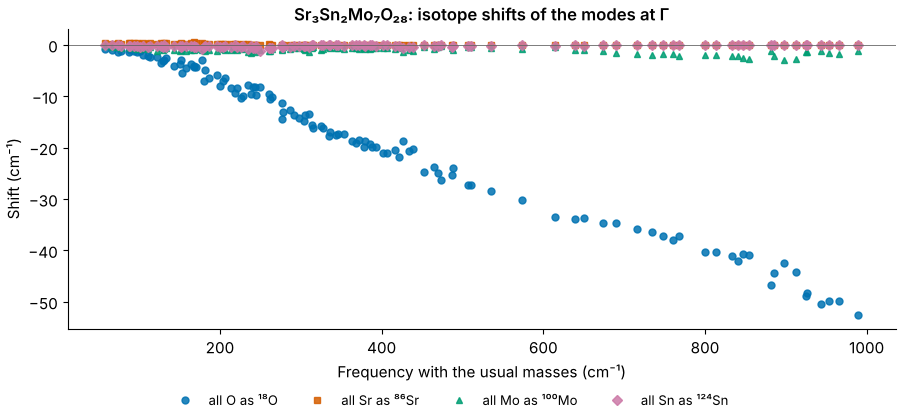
How far each real mode at Γ of ordering F1-1 (P1) moves when all atoms of one element are given another isotope's mass.

## Ordering F1-2 (P1)

It stands for 17% of the polymorph at 300 K. Its modes are its own, so what follows isn't averaged with other orderings.

The modes are from r²SCAN+rVV10, in our DFT code.

Changing an isotope changes the masses and leaves the force constants alone, so the shifts show which atoms each line belongs to. The dynamical matrix was built again from the force constants that were calculated for the vibrations at Γ, with each of the elements below in turn given another mass, and modes were paired by the overlap of their eigenvectors. A star marks a pair whose squared overlap is under 0.7, where the new mass mixes neighbouring modes and the shift means little. The masses are physical constants.

| Element | Usual mass (amu) | Substituted mass (amu) |
| --- | --- | --- |
| O | 15.999 | 17.999 |
| Sr | 87.620 | 85.909 |
| Mo | 95.950 | 99.907 |
| Sn | 118.710 | 123.905 |

| cm⁻¹ | Symmetry | O's share (%), and shift with ¹⁸O (cm⁻¹) | Sr's share (%), and shift with ⁸⁶Sr (cm⁻¹) | Mo's share (%), and shift with ¹⁰⁰Mo (cm⁻¹) | Sn's share (%), and shift with ¹²⁴Sn (cm⁻¹) |
| --- | --- | --- | --- | --- | --- |
| 58.3 | A | 26, -0.95 | 46, 0.26 | 24, -0.28 | 5, -0.06 |
| 68.8 | A | 22, -0.95 | 40, 0.27 | 34, -0.47 | 4, -0.07 |
| 72.8 | A | 25, -1.14 | 32, 0.23 | 34, -0.51 | 9, -0.14 |
| 77.6 | A | 17, -0.85 | 46, 0.35 | 32, -0.51 | 5, -0.09 |
| 84.9 | A | 42, -2.24 | 9, 0.08 | 31, -0.54 | 18, -0.33 |
| 87.1 | A | 34, -1.74 | 20, 0.17 | 31, -0.55 | 15, -0.29 |
| 92.6 | A | 13, -0.74 | 41, 0.37 | 32, -0.61 | 14, -0.28 |
| 96.0 | A | 18, -1.10 | 23, 0.21 | 36, -0.71 | 23, -0.48 |
| 101.5 | A | 36, -2.26 | 28, 0.27 | 24, -0.51 | 12, -0.28 |
| 105.1 | A | 29, -1.84 | 12, 0.12 | 31, -0.69 | 28, -0.64 |
| 107.9 | A | 20, -1.33 | 44, 0.47 | 21, -0.46 | 15, -0.35 |
| 111.8 | A | 43, -2.65 | 28, 0.30 | 17, -0.39 | 12, -0.29 |
| 114.6 | A | 21, -1.51 | 30, 0.34 | 29, -0.68 | 20, -0.47 |
| 118.3 | A | 32, -2.36 | 21, 0.24 | 43, -1.04 | 4, -0.10 |
| 128.0 | A | 21, -1.75 | 40, 0.51 | 36, -0.93 | 3, -0.07 |
| 133.3 | A | 37, -3.26 | 23, 0.30 | 37, -1.00 | 3, -0.08 |
| 136.3 | A | 46, -3.63 | 17, 0.23 | 29, -0.80 | 9, -0.26 |
| 139.8 | A | 46, -3.58 | 33, 0.46 | 18, -0.51 | 3, -0.11 |
| 143.6 | A | 38, -3.27 | 25, 0.35 | 33, -0.95 | 5, -0.15 |
| 151.2 | A | 41, -3.81 | 23, 0.34 | 32, -0.99 | 4, -0.14 |
| 153.6 | A | 37, -3.65 | 19, 0.29 | 34, -1.05 | 10, -0.35 |
| 160.4 | A | 45, -4.31 | 14, 0.22 | 27, -0.88 | 14, -0.48 |
| 165.2 | A | 55, -5.30 | 9, 0.15 | 32, -1.07 | 4, -0.14 |
| 168.0 | A | 30, -3.35 | 17, 0.29 | 35, -1.20 | 17, -0.64 |
| 173.2 | A | 52, -5.47 | 9, 0.15 | 30, -1.04 | 10, -0.36 |
| 174.7 | A | 31, -3.29 | 25, 0.43 | 34, -1.17 | 10, -0.47 |
| 176.1 | A | 52, -5.38 | 7, 0.12 | 21, -0.74 | 20, -0.66 |
| 180.6 | A | 49, -5.20 | 21, 0.38 | 23, -0.84 | 7, -0.28 |
| 186.3 | A | 58, -6.42 | 7, 0.12 | 26, -0.97 | 9, -0.47 |
| 187.1 | A | 45, -4.98 | 8, 0.16 | 31, -1.16 | 17, -0.54 |
| 196.2 | A | 51, -5.90 | 8, 0.16 | 21, -0.83 | 20, -0.81 |
| 199.5 | A | 60, -6.86 | 20, 0.39 | 18, -0.73 | 3, -0.12 |
| 204.7 | A | 77, -9.18 | 5, 0.11 | 13, -0.53 | 5, -0.21 |
| 209.0 | A | 75, -9.28 | 2, 0.04 | 21, -0.94 | 2, -0.09 |
| 211.9 | A | 59, -6.93 | 13, 0.28 | 21, -0.85 | 8, -0.33 |
| 217.6 | A | 61, -7.99 | 8, 0.17 | 24, -1.06 | 7, -0.33 |
| 222.8 | A | 62, -8.02 | 6, 0.13 | 27, -1.24 | 5, -0.23 |
| 226.1 | A | 67, -8.62 | 4, 0.10 | 18, -0.81 | 11, -0.53 |
| 234.1 | A | 62, -9.12 | 7, 0.16 | 27, -1.31 | 4, -0.22 |
| 237.3 | A | 76, -9.86* | 2, 0.06 | 17, -0.89 | 5, -0.25 |
| 240.1 | A | 52, -8.41* | 3, 0.07 | 34, -1.58 | 11, -0.61 |
| 242.2 | A | 67, -8.54* | 6, 0.13 | 22, -1.08 | 5, -0.21 |
| 247.4 | A | 70, -10.02 | 6, 0.14 | 16, -0.85 | 8, -0.47 |
| 252.2 | A | 65, -9.11 | 13, 0.34 | 16, -0.84 | 5, -0.27 |
| 256.8 | A | 53, -7.57 | 2, 0.05 | 36, -1.79 | 9, -0.57 |
| 257.6 | A | 70, -10.38 | 2, 0.04 | 19, -0.98 | 8, -0.37 |
| 262.7 | A | 68, -10.70 | 4, 0.11 | 22, -1.14 | 6, -0.41 |
| 266.3 | A | 59, -9.66 | 1, 0.04 | 21, -1.12 | 19, -0.99 |
| 272.0 | A | 73, -10.89 | 1, 0.04 | 15, -0.83 | 10, -0.50 |
| 277.0 | A | 74, -11.70 | 2, 0.06 | 20, -1.10 | 4, -0.23 |
| 285.7 | A | 82, -13.86* | 1, 0.04 | 16, -0.95 | 1, -0.04 |
| 286.0 | A | 84, -13.05* | 1, 0.04 | 11, -0.60 | 3, -0.16 |
| 293.8 | A | 89, -14.82 | 1, 0.02 | 8, -0.48 | 2, -0.12 |
| 295.5 | A | 86, -14.32 | 1, 0.03 | 13, -0.75 | 0, -0.03 |
| 299.9 | A | 84, -14.46 | 1, 0.02 | 14, -0.86 | 1, -0.04 |
| 306.4 | A | 83, -14.56 | 1, 0.03 | 13, -0.81 | 3, -0.21 |
| 309.4 | A | 82, -14.34 | 0, 0.01 | 17, -1.03 | 1, -0.04 |
| 322.4 | A | 87, -16.30 | 0, 0.02 | 11, -0.75 | 2, -0.13 |
| 323.9 | A | 87, -15.59 | 1, 0.03 | 12, -0.69 | 0, -0.01 |
| 330.3 | A | 86, -16.44 | 1, 0.02 | 10, -0.70 | 2, -0.16 |
| 333.5 | A | 81, -15.12 | 1, 0.02 | 16, -1.04 | 3, -0.17 |
| 337.5 | A | 93, -17.83 | 1, 0.02 | 6, -0.40 | 1, -0.04 |
| 342.3 | A | 89, -17.26 | 1, 0.05 | 8, -0.56 | 2, -0.11 |
| 344.9 | A | 89, -17.48 | 0, 0.01 | 10, -0.67 | 1, -0.06 |
| 351.1 | A | 89, -17.85 | 0, 0.01 | 9, -0.65 | 1, -0.09 |
| 356.3 | A | 89, -17.91 | 1, 0.02 | 10, -0.72 | 0, -0.03 |
| 370.0 | A | 88, -18.76 | 0, 0.02 | 10, -0.75 | 1, -0.09 |
| 373.5 | A | 87, -18.84 | 1, 0.03 | 10, -0.76 | 2, -0.13 |
| 375.3 | A | 87, -18.30 | 2, 0.06 | 11, -0.78 | 1, -0.06 |
| 381.3 | A | 89, -19.43 | 1, 0.05 | 9, -0.71 | 0, -0.02 |
| 384.3 | A | 92, -20.18 | 1, 0.05 | 7, -0.54 | 0, -0.02 |
| 386.3 | A | 92, -20.10 | 0, 0.02 | 7, -0.50 | 1, -0.04 |
| 395.6 | A | 92, -20.79 | 0, 0.01 | 8, -0.61 | 0, -0.03 |
| 404.2 | A | 91, -21.27 | 1, 0.02 | 7, -0.61 | 1, -0.08 |
| 408.9 | A | 89, -20.96 | 0, 0.02 | 9, -0.71 | 2, -0.22 |
| 415.0 | A | 82, -19.62 | 0, 0.01 | 13, -1.04 | 5, -0.42 |
| 417.8 | A | 86, -20.11 | 0, 0.01 | 12, -0.95 | 2, -0.17 |
| 422.9 | A | 89, -21.36 | 0, 0.00 | 8, -0.71 | 3, -0.26 |
| 427.5 | A | 83, -19.64 | 0, 0.01 | 13, -1.06 | 4, -0.34 |
| 439.7 | A | 94, -23.29 | 0, 0.00 | 5, -0.47 | 1, -0.09 |
| 442.8 | A | 92, -23.15 | 0, 0.01 | 7, -0.62 | 1, -0.12 |
| 448.3 | A | 86, -21.95 | 0, 0.01 | 11, -1.03 | 2, -0.23 |
| 450.7 | A | 86, -21.86 | 0, 0.00 | 10, -0.89 | 4, -0.32 |
| 478.5 | A | 93, -25.40 | 0, 0.00 | 6, -0.60 | 1, -0.08 |
| 484.1 | A | 92, -25.59 | 0, 0.00 | 4, -0.37 | 4, -0.41 |
| 486.7 | A | 95, -26.13 | 0, 0.00 | 5, -0.41 | 0, -0.04 |
| 501.7 | A | 94, -26.67 | 0, 0.01 | 5, -0.49 | 1, -0.12 |
| 509.8 | A | 94, -27.25 | 0, 0.00 | 3, -0.33 | 3, -0.27 |
| 513.7 | A | 91, -26.53 | 0, 0.00 | 5, -0.49 | 4, -0.46 |
| 532.5 | A | 92, -27.81 | 0, 0.01 | 6, -0.59 | 3, -0.28 |
| 544.0 | A | 93, -28.67 | 0, 0.00 | 6, -0.66 | 1, -0.12 |
| 590.7 | A | 96, -32.35 | 0, 0.00 | 3, -0.39 | 1, -0.09 |
| 622.4 | A | 95, -34.02 | 0, 0.00 | 4, -0.59 | 1, -0.08 |
| 624.7 | A | 92, -32.62 | 0, 0.00 | 7, -0.86 | 0, -0.05 |
| 655.9 | A | 92, -34.44 | 0, 0.00 | 8, -0.99 | 0, -0.02 |
| 675.0 | A | 89, -34.19 | 0, 0.01 | 11, -1.47 | 0, -0.02 |
| 713.0 | A | 88, -35.59 | 0, 0.01 | 12, -1.70 | 0, -0.03 |
| 726.7 | A | 87, -35.85 | 0, 0.00 | 13, -1.89 | 0, -0.01 |
| 741.8 | A | 90, -37.90 | 0, 0.00 | 10, -1.52 | 0, -0.01 |
| 751.2 | A | 86, -36.86 | 0, 0.00 | 14, -2.12 | 0, -0.04 |
| 757.7 | A | 88, -37.70 | 0, 0.00 | 12, -1.75 | 0, 0.00 |
| 794.3 | A | 86, -38.63 | 0, 0.00 | 14, -2.25 | 0, -0.01 |
| 803.3 | A | 87, -39.75 | 0, 0.00 | 13, -2.07 | 0, -0.02 |
| 824.0 | A | 92, -43.34 | 0, 0.00 | 8, -1.27 | 0, -0.03 |
| 831.6 | A | 86, -40.81 | 0, 0.00 | 14, -2.30 | 0, -0.01 |
| 851.8 | A | 85, -41.19 | 0, 0.00 | 15, -2.52 | 0, -0.01 |
| 856.6 | A | 84, -40.87 | 0, 0.01 | 16, -2.71 | 0, 0.00 |
| 874.9 | A | 87, -44.79 | 0, 0.00 | 13, -2.39 | 0, -0.01 |
| 880.2 | A | 91, -44.47 | 0, 0.00 | 9, -1.39 | 0, -0.01 |
| 891.3 | A | 88, -43.52* | 0, 0.00 | 12, -2.20 | 0, 0.00 |
| 893.8 | A | 88, -48.35* | 0, 0.00 | 12, -2.44 | 0, 0.00 |
| 895.7 | A | 90, -43.29* | 0, 0.00 | 10, -1.32 | 0, -0.01 |
| 932.4 | A | 93, -49.39 | 0, 0.00 | 7, -1.26 | 0, 0.00 |
| 943.9 | A | 93, -49.74 | 0, 0.00 | 7, -1.35 | 0, -0.01 |
| 959.4 | A | 92, -50.35 | 0, 0.00 | 8, -1.44 | 0, -0.01 |
| 967.6 | A | 93, -51.51 | 0, 0.00 | 7, -1.24 | 0, 0.00 |
| 1015.6 | A | 89, -51.44 | 0, 0.00 | 11, -2.19 | 0, -0.01 |

For a small change of mass, or a mode that the element dominates, and unless the mode mixes with a near one of its own symmetry, a shift is close to ω[√(1 − s(1 − m/m′)) − 1], where m and m′ are the two masses and s is the element's share of the kinetic energy. That is exact for a diatomic molecule, and for any mode to first order in the change of mass. For the mode at 968 cm⁻¹ (A) with ¹⁸O that is 967.6 × [√(1 − 0.934 × 0.1111) − 1] = -51.61 cm⁻¹, against -51.51 from the whole matrix. The shifts are harmonic, and leave out the change of volume and the disorder of a mixture of isotopes.

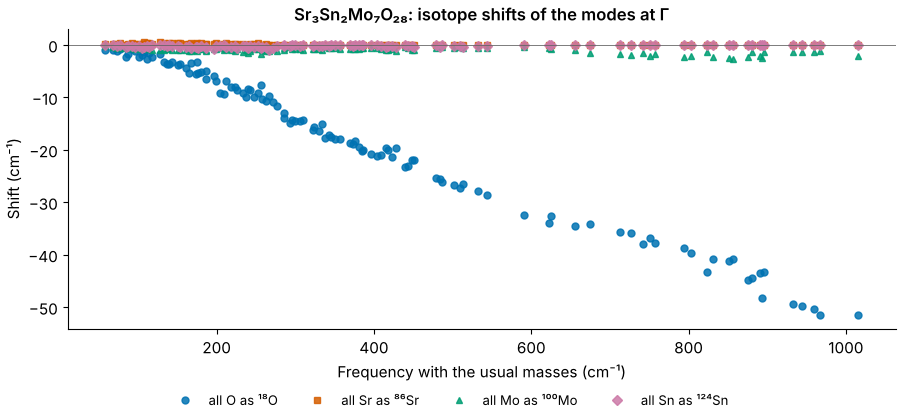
How far each real mode at Γ of ordering F1-2 (P1) moves when all atoms of one element are given another isotope's mass.
